# Raman spectra of a single crystal: Mn2Cu2Sn2O9, polymorph F1

The nominal charges in Mn2Cu2Sn2O9 are Mn +4, Cu +1, Sn +4 and O -2.

The state of this polymorph that was run is F1-1.

The modes are from r²SCAN+rVV10 with a Hubbard U of 4.14 eV on Cu and 5.55 eV on Mn, and the response to a field from HSE06, in our DFT code. The log of the vibrations tells of the spins and the U.

A single crystal shows a mode's Raman tensor entry by entry. With the laser polarised along i and the analyser along j, a line's area goes as the square of the entry ij, summed over a degenerate mode's partners, times (ν₀ − ν)⁴ (n + 1)/ν, as in a powder. The tensors are those calculated for the Raman spectrum, in the Cartesian axes of the relaxed cell, and are printed in its log.

The largest area is that of the mode at 483 cm⁻¹ (Ag) in the geometry zz, where the squared entry is 11.4592 Å⁴/amu. With that as 100, at 532 nm and 300 K, the areas are:

| cm⁻¹ | Symmetry | xx | yy | zz | yz | xz | xy |
| --- | --- | --- | --- | --- | --- | --- | --- |
| 97.7 | Ag | 17.7 | 17.0 | 46.3 | 3.9 | 0.0 | 2.0 |
| 107.5 | Ag | 1.7 | 1.6 | 0.7 | 0.8 | 4.6 | 2.6 |
| 122.4 | Ag | 1.1 | 0.8 | 25.5 | 0.1 | 1.1 | 0.7 |
| 131.4 | Ag | 18.6 | 15.1 | 3.3 | 1.6 | 3.4 | 6.2 |
| 136.4 | Ag | 3.7 | 2.7 | 6.3 | 0.0 | 0.4 | 0.2 |
| 145.2 | Ag | 3.2 | 1.9 | 6.8 | 0.6 | 0.7 | 2.2 |
| 157.4 | Ag | 0.9 | 0.2 | 1.6 | 0.1 | 0.8 | 0.1 |
| 165.9 | Ag | 8.8 | 2.1 | 43.4 | 2.3 | 0.1 | 7.2 |
| 180.1 | Ag | 1.5 | 3.1 | 4.3 | 0.5 | 0.2 | 0.4 |
| 200.9 | Ag | 0.0 | 3.1 | 10.7 | 0.2 | 0.7 | 1.5 |
| 213.8 | Ag | 0.1 | 0.2 | 1.4 | 0.1 | 3.1 | 0.7 |
| 228.6 | Ag | 1.9 | 1.0 | 4.0 | 4.1 | 0.9 | 0.4 |
| 232.5 | Ag | 9.0 | 23.4 | 14.7 | 1.3 | 1.7 | 1.6 |
| 247.2 | Ag | 0.1 | 0.0 | 3.3 | 0.0 | 1.1 | 0.0 |
| 265.7 | Ag | 13.3 | 1.1 | 19.1 | 0.3 | 0.0 | 0.1 |
| 274.6 | Ag | 0.8 | 0.0 | 0.5 | 2.8 | 1.0 | 0.1 |
| 290.6 | Ag | 2.5 | 23.5 | 6.4 | 1.0 | 0.1 | 0.3 |
| 295.8 | Ag | 12.3 | 16.1 | 1.6 | 0.1 | 9.9 | 0.5 |
| 325.0 | Ag | 9.8 | 27.8 | 0.0 | 6.1 | 0.0 | 0.3 |
| 332.8 | Ag | 12.3 | 20.0 | 0.0 | 0.3 | 0.0 | 0.3 |
| 346.4 | Ag | 0.2 | 1.2 | 0.1 | 0.2 | 0.9 | 0.0 |
| 376.8 | Ag | 12.5 | 43.4 | 24.3 | 7.1 | 0.8 | 1.1 |
| 383.6 | Ag | 1.0 | 0.9 | 9.4 | 3.7 | 4.0 | 1.3 |
| 408.3 | Ag | 0.9 | 5.2 | 0.1 | 1.1 | 3.2 | 4.2 |
| 410.3 | Ag | 16.0 | 54.7 | 19.8 | 4.7 | 1.6 | 0.0 |
| 413.6 | Ag | 2.3 | 0.1 | 4.3 | 1.1 | 8.7 | 19.7 |
| 441.4 | Ag | 0.0 | 2.8 | 18.8 | 0.7 | 0.6 | 2.4 |
| 472.1 | Ag | 22.5 | 18.8 | 5.8 | 4.0 | 4.4 | 3.2 |
| 482.8 | Ag | 1.9 | 3.9 | 100.0 | 0.2 | 0.0 | 2.3 |
| 492.1 | Ag | 2.6 | 6.5 | 10.5 | 1.5 | 0.1 | 0.2 |
| 518.3 | Ag | 0.0 | 0.8 | 6.3 | 0.7 | 4.7 | 7.1 |
| 522.6 | Ag | 3.0 | 13.1 | 15.4 | 0.1 | 0.0 | 1.2 |
| 527.9 | Ag | 2.2 | 0.3 | 2.0 | 0.0 | 0.0 | 0.1 |
| 555.2 | Ag | 1.1 | 0.0 | 0.2 | 0.2 | 0.6 | 0.3 |
| 575.9 | Ag | 1.8 | 0.7 | 1.0 | 0.0 | 0.4 | 0.1 |
| 584.4 | Ag | 4.9 | 0.7 | 3.6 | 2.5 | 9.1 | 3.6 |
| 592.0 | Ag | 5.6 | 2.9 | 0.9 | 3.5 | 1.0 | 0.0 |
| 608.5 | Ag | 2.7 | 3.8 | 2.2 | 0.0 | 1.0 | 1.9 |
| 636.3 | Ag | 28.4 | 0.0 | 4.6 | 7.3 | 1.9 | 0.0 |
| 687.6 | Ag | 4.4 | 9.2 | 6.9 | 3.8 | 0.0 | 0.0 |
| 705.0 | Ag | 1.5 | 2.2 | 3.6 | 0.4 | 0.1 | 0.9 |
| 757.3 | Ag | 0.1 | 36.0 | 9.3 | 23.6 | 2.3 | 0.1 |

The Raman tensors are static ones, which hold for a laser well below the crystal's electronic transitions. On its k-mesh, r²SCAN+rVV10+U gives a gap of 1.19 eV and a smallest direct gap of 1.40 eV. The HSE06 run for the field gives a gap of 2.16 eV on its own mesh. The laser's 2.33 eV is above every gap calculated here, so the crystal is likely to absorb the light and scatter it resonantly.

These gaps are only a guide to where absorption starts, since semilocal functionals tend to make gaps too small, a k-mesh can miss the band edges, and excitons are left out. The modes' frequencies and symmetries don't depend on the laser, but the strengths are those of scattering far from resonance, and a spectrum measured with this laser may have different ones.

A band gap doesn't give the energies of any transitions within the d shell of Cu and the d shell of Mn, which can lie below it. One near the laser's energy could change the lines' strengths.

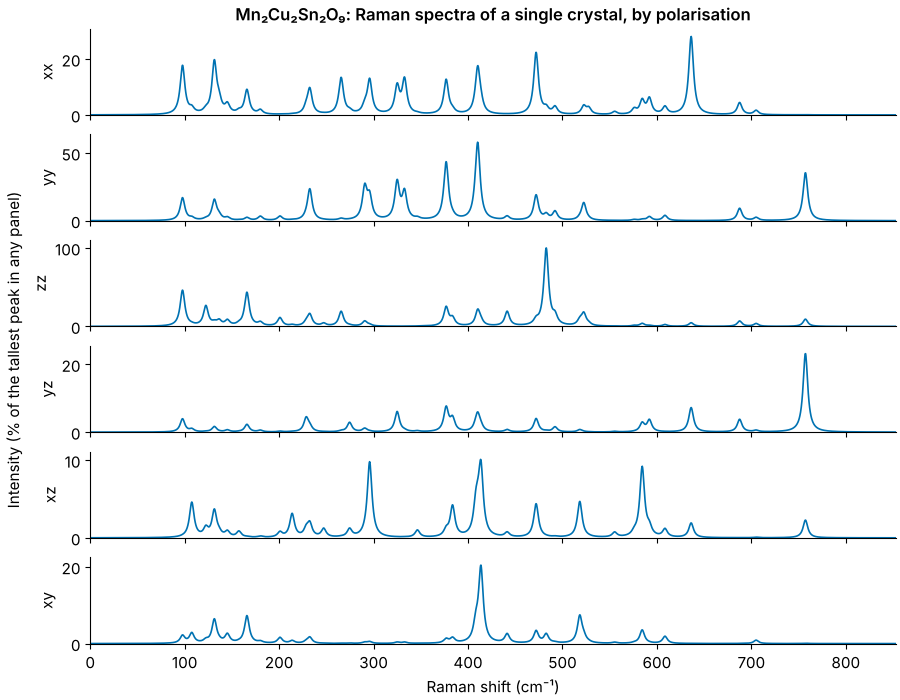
The Raman spectra of a single crystal of polymorph F1 of Mn2Cu2Sn2O9 at 532 nm and 300 K, with resonance left out. Each panel's two letters are the Cartesian axes along which the incoming and the scattered light are polarised, and each has its own scale. Lines are drawn 6 cm⁻¹ wide.
